# Growing a film: the amorphous limit and substrates: Ge2Bi3Sb3F32, polymorph F2

The nominal charges in Ge2Bi3Sb3F32 are Ge +4, Bi +3, Sb +5 and F -1.

Five copies of S1, of 120 atoms each, were melted in the learned potential at 2000 K, which is superheated and no melting point, and held there for 8 ps. Each liquid was relaxed as it stood, and also cooled from 1500 to 400 K at 34.4 K/ps and then relaxed.

To melt it, the crystal was expanded and heated in steps. The slowest element's mean square displacement in each step, as the median of the five, and then in each held liquid over its second half:
```
1200 K  1.43 Å²
1600 K  3.31 Å²
2000 K  4.87 Å²
in the liquids: 10.3 10.7 12.3 8.7 12.0 Å²
```

Energies in meV/atom at 0 K. Strongest Bragg peak (S1 has 0.38; above 0.5 not counted as a glass, a test that a recrystallised sample would pass here). Share of the nominal anions bonded to another one.
```
melt  quench   E - E(S1)  V/V(S1)  Bragg peak  paired anions
   1  at once      +44.6     1.16        0.12           0.00
   2  at once      +48.5     1.12        0.11           0.00
   3  at once      +36.2     1.06        0.13           0.00
   4  at once      +45.9     1.11        0.14           0.00
   5  at once      +45.2     1.11        0.12           0.00
   1  cooled       +38.3     1.21        0.12           0.00
   2  cooled       +30.7     1.17        0.13           0.00
   3  cooled       +36.5     1.17        0.10           0.00
   4  cooled       +39.3     1.18        0.13           0.00
   5  cooled       +32.6     1.15        0.12           0.00
at once: 5 glasses, lowest +36.2, mean +44.1, standard deviation 4.6
cooled: 5 glasses, lowest +30.7, mean +35.5, standard deviation 3.7
```

The samples are small and were cooled in picoseconds, so a real amorphous film would lie lower, and the limit is an upper bound. The standard deviation is between melts, and leaves out the error of the potential. Only lattices were compared, with nothing calculated of the interface or of reactions at it. Matches in large cells often arise by chance.

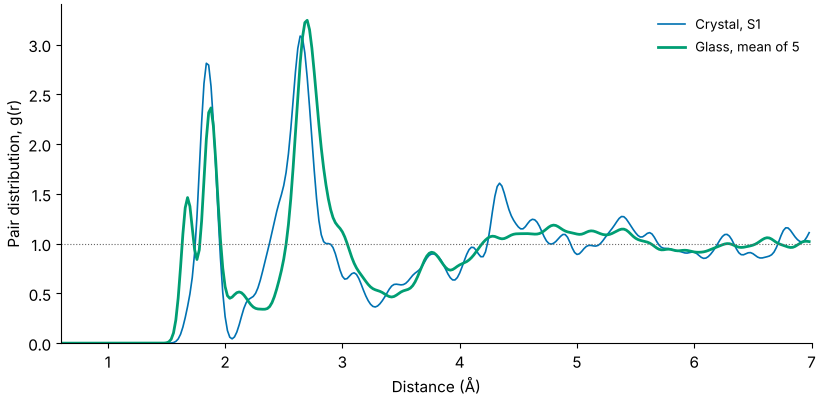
The pair distribution of all atoms in S1 and in the cooled glasses, broadened by 0.05 Å.

Each close polymorph's matches follow. Planes are indexed in the conventional cell on the first line, and a positive strain stretches the film.

```
F2: P1, a b c 8.114 9.276 9.400, angles 79.2 64.5 67.4, from DFT, at this ordering's positions with shared sites taken as one
substrate  face        film plane  cells, film:substrate  area (Å²)  film's strains (%)
InP        (0 0 1)     (0 1 0)                       1:4       69.3  +2.60 -1.89
substrates that match: 1 of 29
```

```
F1: P1, a b c 8.358 9.135 9.168, angles 80.2 70.2 64.1, from DFT, at this ordering's positions with shared sites taken as one
substrate  face        film plane  cells, film:substrate  area (Å²)  film's strains (%)
InP        (0 0 1)     (0 0 1)                       1:4       69.3  +1.88 -0.94
MgO        (0 0 1)     (0 0 1)                       1:8       70.1  +2.47 -0.36
Al2O3      (1 1 -2 0)  (0 1 0)                       1:2       71.1  +1.27 -2.68
Cu         (1 1 1)     (1 1 1)                      1:16       87.8  -0.29 -2.83
substrates that match: 4 of 29
```

```
S4: P1, a b c 8.096 8.566 9.272, angles 81.5 66.7 81.8, from DFT
substrates that match: 0 of 29
```

```
S6: P1, a b c 8.111 8.687 9.298, angles 84.3 67.0 75.4, from DFT
substrate  face        film plane  cells, film:substrate  area (Å²)  film's strains (%)
MgO        (1 1 0)     (1 0 1)                       1:7       86.8  +2.83 +1.18
substrates that match: 1 of 29
```

```
S5: P1, a b c 8.153 8.844 9.562, angles 87.5 64.9 76.0, from DFT
substrate  face        film plane  cells, film:substrate  area (Å²)  film's strains (%)
MgO        (1 1 0)     (0 1 0)                       1:6       74.4  +2.80 +2.43
substrates that match: 1 of 29
```

```
S7: P1, a b c 8.404 8.503 9.518, angles 64.4 69.9 87.2, from DFT
substrate  face        film plane  cells, film:substrate  area (Å²)  film's strains (%)
LiF        (0 0 1)     (0 0 1)                       1:9       71.2  +2.42 -2.63
MgO        (0 0 1)     (1 0 0)                       1:8       70.1  -1.05 -2.93
substrates that match: 2 of 29
```

```
F3: P1, a b c 8.075 9.210 9.576, angles 77.0 66.2 64.6, from DFT, at this ordering's positions with shared sites taken as one
substrates that match: 0 of 29
```

```
S8: P1, a b c 8.397 9.161 9.312, angles 75.6 71.5 66.3, from DFT
substrate  face        film plane  cells, film:substrate  area (Å²)  film's strains (%)
Al2O3      (1 1 -2 0)  (0 1 0)                       1:2       71.1  -1.23 -2.95
substrates that match: 1 of 29
```

```
S10: P1, a b c 8.326 9.139 9.197, angles 79.5 70.3 66.3, from DFT
substrate  face        film plane  cells, film:substrate  area (Å²)  film's strains (%)
Al2O3      (1 1 -2 0)  (0 1 0)                       1:2       71.1  +1.24 -2.60
substrates that match: 1 of 29
```

```
S30: P1, a b c 8.302 9.221 9.412, angles 75.2 65.2 65.4, from DFT
substrate  face        film plane  cells, film:substrate  area (Å²)  film's strains (%)
InP        (0 0 1)     (0 0 1)                       1:4       69.3  +1.74 -2.15
MgO        (0 0 1)     (0 0 1)                       1:8       70.1  +2.33 -1.58
substrates that match: 2 of 29
```

```
S38: P1, a b c 6.146 8.831 11.726, angles 85.8 80.3 78.8, from DFT
substrate  face        film plane  cells, film:substrate  area (Å²)  film's strains (%)
LiF        (0 0 1)     (1 0 0)                      1:13      102.8  +0.71 -1.14
BaF2       (1 1 0)     (1 0 1)                       1:4      107.5  +1.14 -1.97
Al2O3      (1 1 -2 0)  (1 0 0)                       1:3      106.6  +2.73 +0.51
SrTiO3     (0 0 1)     (0 0 1)                       2:7      106.3  +2.74 -2.85
Cu         (1 1 1)     (1 0 0)                      1:19      104.3  +2.91 -1.84
substrates that match: 5 of 29
```

```
S344: P1, a b c 5.832 9.560 12.378, angles 67.9 77.1 73.7, from DFT
substrate  face        film plane  cells, film:substrate  area (Å²)  film's strains (%)
InP        (1 1 0)     (0 1 1)                       1:3       73.5  +1.09 -0.06
MgO        (0 0 1)     (0 1 0)                       1:8       70.1  +1.63 -1.94
SrTiO3     (1 1 0)     (0 0 1)                       2:5      107.4  +0.63 -0.31
ZnO        (0 0 0 1)   (0 0 1)                      2:12      108.5  +1.47 -0.13
GaP        (1 1 0)     (0 0 1)                       2:5      104.6  -0.69 -1.61
Si         (1 1 0)     (0 0 1)                       2:5      104.4  -0.77 -1.70
substrates that match: 8 of 29, the first 6 shown
```

Those substrates' conventional cells, in Å, as relaxed in r²SCAN+rVV10:
```
InP      F-43m     5.887 5.887 5.887
MgO      Fm-3m     4.187 4.187 4.187
Al2O3    R-3c      4.750 4.750 12.962
Cu       Fm-3m     3.561 3.561 3.561
LiF      Fm-3m     3.977 3.977 3.977
BaF2     Fm-3m     6.166 6.166 6.166
SrTiO3   Pm-3m     3.897 3.897 3.897
ZnO      P6_3mc    3.231 3.231 5.201
GaP      F-43m     5.439 5.439 5.439
Si       Fd-3m     5.434 5.434 5.434
```
